# Absorption with the atoms in motion: Na8Li7Ga7Cu8Br30, polymorph S4

The nominal charges in Na8Li7Ga7Cu8Br30 are Na +1, Li +1, Ga +1, Cu +1 and Br -1.

## Absorption with the atoms in motion, of Na8Li7Ga7Cu8Br30 in polymorph S4

Structure: S4 (P1), 60 atoms

Displacing a supercell's atoms lets light drive transitions that the static crystal forbids, by momentum or by symmetry, and it shifts and smears the allowed ones. So the independent-particle spectrum of the main supercell of 60 atoms, from the calculation of the gap against temperature, is compared at rest and as displaced for 300 K. Each is VASP's, in r²SCAN+rVV10 at the held density, on a 3×3×3 mesh of 14 distinct wave vectors, with Gaussians of 0.1 eV. It is used up to 5.61 eV, within which the empty bands cover every transition. The density comes from one wave vector and the mesh need not have the crystal's symmetry, so directions that should be alike can differ a little.

### At rest

The least gap on the mesh is 1.6094 eV. VASP printed these diagonal components:

```
  frequency dependent IMAGINARY DIELECTRIC FUNCTION (independent particle, no local field effects) density-density
     E(ev)      X         Y         Z
    1.000000    0.000000    0.000000    0.000000
    1.100000    0.000000    0.000000    0.000000
    1.200000    0.000000    0.000000    0.000000
    1.300000    0.000000    0.000000    0.000000
    1.400000    0.000016    0.000005    0.000037
    1.500000    0.001389    0.000599    0.001861
    1.600000    0.024039    0.012242    0.018849
    1.700000    0.102385    0.055473    0.056880
    1.800000    0.188514    0.185441    0.106617
    1.900000    0.264241    0.623567    0.250763
    2.000000    0.489414    0.803756    0.359867
    2.100000    0.992133    0.666893    0.466229
    2.200000    1.452932    0.715297    0.791531
    2.300000    1.570651    1.010593    1.852441
    2.400000    1.951181    1.308791    2.572114
    2.500000    1.893732    1.218171    1.912550
    2.600000    1.505215    1.338904    1.911149
    2.700000    1.455478    1.320908    2.183180
    2.800000    1.696020    1.517848    2.055024
    2.900000    1.862646    1.749598    1.847666
    3.000000    2.026353    1.958584    2.220777
    3.100000    2.258907    2.115166    2.896226
    3.200000    2.640528    2.490449    2.832849
    3.300000    2.626327    2.472868    2.288392
    3.400000    2.656125    2.511081    2.129357
    3.500000    2.703537    2.578576    2.116278
    3.600000    2.676609    2.676526    2.796376
    3.700000    2.720787    3.090916    3.643687
    3.800000    2.718220    3.223033    3.343793
    3.900000    2.678901    3.011359    2.711228
    4.000000    2.701627    2.586619    2.382232
    4.100000    2.730750    2.580660    2.202035
    4.200000    2.655401    2.817055    2.278438
    4.300000    2.547558    2.862653    2.338387
    4.400000    2.333521    2.675474    2.394030
    4.500000    2.190865    2.494121    2.423485
    4.600000    2.233545    2.426563    2.380549
    4.700000    2.255245    2.353100    2.368882
    4.800000    2.428072    2.376991    2.494779
    4.900000    2.676688    2.411904    2.745947
    5.000000    2.687979    2.501214    2.787722
    5.100000    2.556229    2.901799    2.901775
    5.200000    2.607271    3.115849    3.098964
    5.300000    2.769657    3.122097    3.106940
    5.400000    2.968892    3.300253    3.249999
    5.500000    3.188781    3.587130    3.403262
    5.600000    3.324982    3.758656    3.538387
```

### At 300 K, pattern 1, forward

The least gap on the mesh is 1.6892 eV. VASP printed these diagonal components:

```
  frequency dependent IMAGINARY DIELECTRIC FUNCTION (independent particle, no local field effects) density-density
     E(ev)      X         Y         Z
    1.000000    0.000000    0.000000    0.000000
    1.100000    0.000000    0.000000    0.000000
    1.200000    0.000000    0.000000    0.000000
    1.300000    0.000000    0.000000    0.000000
    1.400000    0.000000    0.000000    0.000001
    1.500000    0.000014    0.000038    0.000164
    1.600000    0.001842    0.001770    0.005956
    1.700000    0.035650    0.019721    0.039739
    1.800000    0.128235    0.108955    0.084499
    1.900000    0.213428    0.349449    0.136525
    2.000000    0.410870    0.915539    0.400605
    2.100000    0.604505    1.400705    0.740997
    2.200000    0.865797    1.267370    1.186660
    2.300000    1.540583    1.493694    2.121344
    2.400000    1.709488    1.398538    1.865601
    2.500000    1.878994    1.415923    2.277123
    2.600000    2.059057    1.550862    3.028721
    2.700000    2.112217    1.918793    2.843657
    2.800000    2.141881    2.286642    2.785199
    2.900000    2.437689    2.219391    2.668494
    3.000000    2.518219    2.254445    2.411922
    3.100000    2.576378    2.417943    2.383600
    3.200000    2.789865    2.444570    2.487207
    3.300000    2.962878    2.811288    2.480026
    3.400000    2.691201    2.841397    2.452859
    3.500000    2.584988    2.599525    2.330941
    3.600000    2.676788    2.539220    2.214733
    3.700000    2.568364    2.558327    2.202597
    3.800000    2.473288    2.416638    2.363932
    3.900000    2.495114    2.486657    2.476502
    4.000000    2.609042    2.672177    2.418855
    4.100000    2.752178    2.661499    2.340134
    4.200000    2.533873    2.581365    2.255186
    4.300000    2.253076    2.607180    2.238061
    4.400000    2.022655    2.721030    2.333261
    4.500000    2.008228    2.756446    2.326867
    4.600000    2.224528    2.669853    2.357630
    4.700000    2.375024    2.598882    2.469088
    4.800000    2.396722    2.560896    2.594037
    4.900000    2.383892    2.610683    2.639682
    5.000000    2.537996    2.761256    2.982167
    5.100000    2.886935    2.952972    3.412876
    5.200000    3.183491    2.997789    3.435094
    5.300000    3.216392    3.042941    3.459578
    5.400000    3.348717    3.248699    3.478278
    5.500000    3.471207    3.434311    3.591608
    5.600000    3.522910    3.684464    3.744279
```

### At 300 K, pattern 1, reversed

The least gap on the mesh is 1.5554 eV. VASP printed these diagonal components:

```
  frequency dependent IMAGINARY DIELECTRIC FUNCTION (independent particle, no local field effects) density-density
     E(ev)      X         Y         Z
    1.000000    0.000000    0.000000    0.000000
    1.100000    0.000000    0.000000    0.000000
    1.200000    0.000000    0.000000    0.000000
    1.300000    0.000009    0.000003    0.000001
    1.400000    0.001132    0.000398    0.000171
    1.500000    0.026811    0.011391    0.005068
    1.600000    0.173859    0.085219    0.050741
    1.700000    0.462118    0.267304    0.246823
    1.800000    0.612573    0.477135    0.493846
    1.900000    0.857914    0.583659    0.606362
    2.000000    1.422946    0.664818    0.797055
    2.100000    1.647316    0.681549    1.280565
    2.200000    1.789863    0.637999    1.508604
    2.300000    1.787966    0.796372    1.412282
    2.400000    1.619226    1.124285    1.260118
    2.500000    1.466454    1.258264    1.191313
    2.600000    1.403545    1.426708    1.484316
    2.700000    1.533570    1.645636    1.963637
    2.800000    1.921943    1.630853    2.359079
    2.900000    2.283660    1.602424    2.253233
    3.000000    2.310059    1.832671    2.256312
    3.100000    2.337952    1.969880    2.713275
    3.200000    2.534910    2.127750    2.870900
    3.300000    2.629325    2.384733    2.682398
    3.400000    2.726074    2.751170    2.534123
    3.500000    2.794617    3.116714    2.732671
    3.600000    2.616771    3.181267    2.914421
    3.700000    2.501979    2.844403    2.891786
    3.800000    2.411705    2.499823    2.729583
    3.900000    2.307793    2.438382    2.529572
    4.000000    2.499864    2.582599    2.519753
    4.100000    2.625578    2.822352    2.602426
    4.200000    2.569484    2.925376    2.732528
    4.300000    2.658224    2.953144    3.070798
    4.400000    2.597674    2.935713    3.113436
    4.500000    2.287109    2.932573    2.814668
    4.600000    2.356974    2.915383    2.689440
    4.700000    2.697744    2.913318    2.715001
    4.800000    2.933670    2.937889    2.677553
    4.900000    2.964028    2.879887    2.683841
    5.000000    2.952139    2.941904    2.710677
    5.100000    2.915031    2.948801    2.888385
    5.200000    3.056366    3.060191    3.065562
    5.300000    3.125492    3.165278    3.157416
    5.400000    3.167935    3.321036    3.222122
    5.500000    3.146064    3.416061    3.164092
    5.600000    3.227198    3.426699    3.234500
```

### At 300 K, pattern 2, forward

The least gap on the mesh is 1.5892 eV. VASP printed these diagonal components:

```
  frequency dependent IMAGINARY DIELECTRIC FUNCTION (independent particle, no local field effects) density-density
     E(ev)      X         Y         Z
    1.000000    0.000000    0.000000    0.000000
    1.100000    0.000000    0.000000    0.000000
    1.200000    0.000000    0.000000    0.000000
    1.300000    0.000001    0.000000    0.000000
    1.400000    0.000320    0.000035    0.000053
    1.500000    0.013866    0.001098    0.001975
    1.600000    0.140153    0.008183    0.018330
    1.700000    0.494287    0.041810    0.068985
    1.800000    0.897500    0.190794    0.159263
    1.900000    1.383026    0.483754    0.349781
    2.000000    1.496691    0.632539    0.612281
    2.100000    1.276975    0.753247    1.000812
    2.200000    1.152448    0.902928    1.342550
    2.300000    1.300815    0.958171    1.286859
    2.400000    1.266040    1.155477    1.221196
    2.500000    1.292071    1.374542    1.282865
    2.600000    1.648173    1.419568    1.341883
    2.700000    1.897892    1.298221    1.252434
    2.800000    1.822352    1.421628    1.356844
    2.900000    1.880446    1.941670    1.668860
    3.000000    2.101218    2.495901    2.261054
    3.100000    2.477803    2.831973    2.887733
    3.200000    2.568066    3.237665    2.959298
    3.300000    2.480236    3.411641    2.913097
    3.400000    2.747415    3.069591    2.844295
    3.500000    2.852663    3.192375    2.577355
    3.600000    2.671624    2.982806    2.677936
    3.700000    2.430844    2.764070    2.937675
    3.800000    2.586355    2.633229    2.955870
    3.900000    2.582119    2.726594    2.835378
    4.000000    2.386912    2.786794    2.704148
    4.100000    2.529821    2.808307    2.698741
    4.200000    2.713681    2.892513    2.683312
    4.300000    2.789934    2.875075    2.764213
    4.400000    2.830652    2.783551    2.719268
    4.500000    2.855564    2.683894    2.732452
    4.600000    2.630750    2.679259    2.736651
    4.700000    2.461605    2.754468    2.535559
    4.800000    2.368643    2.626602    2.494643
    4.900000    2.565569    2.719573    2.756469
    5.000000    2.884714    2.950121    2.834464
    5.100000    2.903315    3.021139    2.826693
    5.200000    2.842131    3.167177    3.014112
    5.300000    2.949583    3.406609    3.218638
    5.400000    3.034793    3.663091    3.291572
    5.500000    3.233548    3.833731    3.395372
    5.600000    3.382749    3.898168    3.420165
```

### At 300 K, pattern 2, reversed

The least gap on the mesh is 1.4590 eV. VASP printed these diagonal components:

```
  frequency dependent IMAGINARY DIELECTRIC FUNCTION (independent particle, no local field effects) density-density
     E(ev)      X         Y         Z
    1.000000    0.000000    0.000000    0.000000
    1.100000    0.000000    0.000000    0.000000
    1.200000    0.000002    0.000005    0.000006
    1.300000    0.000444    0.000929    0.001032
    1.400000    0.013202    0.026266    0.028102
    1.500000    0.062531    0.109963    0.119800
    1.600000    0.070533    0.088031    0.094029
    1.700000    0.265190    0.193512    0.140702
    1.800000    0.826541    0.460263    0.392843
    1.900000    0.818965    0.501779    0.591169
    2.000000    0.598167    0.665295    0.753177
    2.100000    0.635246    0.941220    1.216883
    2.200000    0.804506    1.299414    2.668446
    2.300000    0.917514    1.295140    2.642069
    2.400000    1.194978    1.230307    2.024670
    2.500000    1.690010    1.405567    2.405520
    2.600000    1.817660    1.563094    2.568896
    2.700000    2.068313    1.604958    2.596707
    2.800000    2.172243    1.446240    2.550205
    2.900000    2.167487    1.536615    2.304383
    3.000000    2.363265    2.035348    2.056559
    3.100000    2.585445    2.265671    1.987937
    3.200000    2.457876    2.273457    2.001903
    3.300000    2.668493    2.398106    2.045178
    3.400000    2.873014    2.282638    2.175282
    3.500000    2.940005    2.240910    2.274479
    3.600000    2.936101    2.182704    2.534061
    3.700000    2.619354    2.246233    2.713310
    3.800000    2.374818    2.479742    2.708867
    3.900000    2.202587    2.509081    2.494172
    4.000000    2.126964    2.318192    2.446145
    4.100000    2.288680    2.533037    2.433039
    4.200000    2.648824    2.816919    2.381901
    4.300000    2.660977    2.524165    2.158603
    4.400000    2.453900    2.336676    1.985333
    4.500000    2.386294    2.515640    2.067207
    4.600000    2.407121    2.652003    2.260119
    4.700000    2.498402    2.651696    2.372164
    4.800000    2.710109    2.581591    2.533612
    4.900000    2.745225    2.768102    2.838622
    5.000000    2.586301    2.984594    3.153626
    5.100000    2.561572    2.912935    3.264972
    5.200000    2.674189    2.922826    3.290846
    5.300000    2.941134    3.000789    3.284975
    5.400000    3.134727    3.206143    3.419723
    5.500000    3.290016    3.482485    3.510354
    5.600000    3.465686    3.655751    3.721918
```

### The onset and the weight

VASP's data file has the same curves more finely. Averaged over the three directions, over steps of 0.02 eV, and over each pair of arrangements, they are:

```
E (eV), at rest, pattern 1, pattern 2
1.26 0.0000 0.0000 0.0001
1.28 0.0000 0.0000 0.0002
1.30 0.0000 0.0000 0.0004
1.32 0.0000 0.0000 0.0009
1.34 0.0000 0.0000 0.0020
1.36 0.0000 0.0000 0.0038
1.38 0.0000 0.0001 0.0068
1.40 0.0000 0.0003 0.0114
1.42 0.0000 0.0006 0.0178
1.44 0.0001 0.0013 0.0257
1.46 0.0003 0.0024 0.0346
1.48 0.0007 0.0043 0.0435
1.50 0.0013 0.0073 0.0514
1.52 0.0025 0.0118 0.0573
1.54 0.0045 0.0182 0.0611
1.56 0.0076 0.0270 0.0633
1.58 0.0122 0.0386 0.0656
1.60 0.0185 0.0535 0.0702
1.62 0.0265 0.0719 0.0795
1.64 0.0362 0.0941 0.0961
1.66 0.0471 0.1198 0.1215
1.68 0.0590 0.1483 0.1567
1.70 0.0716 0.1786 0.2013
1.72 0.0849 0.2092 0.2537
1.74 0.0993 0.2389 0.3116
1.76 0.1158 0.2669 0.3718
1.78 0.1357 0.2930 0.4314
1.80 0.1606 0.3175 0.4875
1.82 0.1922 0.3414 0.5385
1.84 0.2311 0.3658 0.5835
1.86 0.2769 0.3922 0.6228
1.88 0.3275 0.4223 0.6573
1.90 0.3793 0.4584 0.6879
1.92 0.4282 0.5026 0.7151
1.94 0.4704 0.5564 0.7391
1.96 0.5042 0.6201 0.7597
1.98 0.5301 0.6920 0.7772
2.00 0.5509 0.7686 0.7931
2.02 0.5707 0.8452 0.8103
2.04 0.5939 0.9164 0.8329
2.06 0.6238 0.9773 0.8653
2.08 0.6622 1.0248 0.9111
2.10 0.7088 1.0586 0.9716
2.12 0.7615 1.0817 1.0455
2.14 0.8172 1.1008 1.1286
2.16 0.8733 1.1240 1.2141
2.18 0.9292 1.1592 1.2940
2.20 0.9870 1.2104 1.3605
2.22 1.0520 1.2765 1.4077
2.24 1.1305 1.3510 1.4328
2.26 1.2277 1.4236 1.4366
2.28 1.3451 1.4838 1.4234
2.30 1.4783 1.5239 1.3999
2.32 1.6170 1.5416 1.3735
2.34 1.7464 1.5400 1.3509
2.36 1.8510 1.5264 1.3375
2.38 1.9179 1.5095 1.3366
2.40 1.9414 1.4968 1.3497
2.42 1.9238 1.4932 1.3765
2.44 1.8748 1.5005 1.4159
2.46 1.8081 1.5185 1.4648
2.48 1.7380 1.5461 1.5195
2.50 1.6758 1.5818 1.5748
2.52 1.6283 1.6244 1.6254
2.54 1.5978 1.6723 1.6669
2.56 1.5830 1.7236 1.6967
2.58 1.5802 1.7756 1.7155
2.60 1.5853 1.8252 1.7264
2.62 1.5948 1.8702 1.7342
2.64 1.6063 1.9092 1.7433
2.66 1.6194 1.9429 1.7558
2.68 1.6348 1.9732 1.7711
2.70 1.6534 2.0031 1.7862
2.72 1.6751 2.0353 1.7975
2.74 1.6985 2.0713 1.8028
2.76 1.7213 2.1105 1.8021
2.78 1.7410 2.1504 1.7982
2.80 1.7560 2.1872 1.7953
2.82 1.7667 2.2168 1.7982
2.84 1.7751 2.2368 1.8107
2.86 1.7846 2.2467 1.8348
2.88 1.7988 2.2480 1.8708
2.90 1.8206 2.2441 1.9171
2.92 1.8517 2.2390 1.9712
2.94 1.8929 2.2364 2.0302
2.96 1.9437 2.2390 2.0919
2.98 2.0030 2.2483 2.1549
3.00 2.0688 2.2643 2.2189
3.02 2.1388 2.2860 2.2835
3.04 2.2107 2.3121 2.3474
3.06 2.2827 2.3407 2.4081
3.08 2.3538 2.3704 2.4620
3.10 2.4233 2.3998 2.5053
3.12 2.4899 2.4284 2.5363
3.14 2.5511 2.4563 2.5557
3.16 2.6024 2.4842 2.5670
3.18 2.6381 2.5128 2.5747
3.20 2.6531 2.5426 2.5833
3.22 2.6447 2.5725 2.5950
3.24 2.6141 2.6010 2.6100
3.26 2.5674 2.6258 2.6263
3.28 2.5136 2.6451 2.6411
3.30 2.4633 2.6580 2.6525
3.32 2.4254 2.6648 2.6596
3.34 2.4049 2.6670 2.6629
3.36 2.4023 2.6665 2.6640
3.38 2.4137 2.6657 2.6644
3.40 2.4322 2.6663 2.6654
3.42 2.4502 2.6690 2.6677
3.44 2.4624 2.6739 2.6708
3.46 2.4668 2.6802 2.6743
3.48 2.4661 2.6870 2.6773
3.50 2.4668 2.6931 2.6796
3.52 2.4773 2.6979 2.6807
3.54 2.5052 2.7006 2.6803
3.56 2.5553 2.7006 2.6777
3.58 2.6274 2.6974 2.6724
3.60 2.7172 2.6903 2.6641
3.62 2.8170 2.6788 2.6534
3.64 2.9181 2.6629 2.6419
3.66 3.0120 2.6428 2.6313
3.68 3.0913 2.6196 2.6233
3.70 3.1503 2.5946 2.6188
3.72 3.1849 2.5691 2.6176
3.74 3.1939 2.5446 2.6189
3.76 3.1788 2.5217 2.6212
3.78 3.1437 2.5010 2.6230
3.80 3.0945 2.4827 2.6229
3.82 3.0376 2.4675 2.6196
3.84 2.9775 2.4564 2.6119
3.86 2.9173 2.4504 2.5990
3.88 2.8583 2.4502 2.5809
3.90 2.8006 2.4560 2.5581
3.92 2.7445 2.4673 2.5326
3.94 2.6906 2.4834 2.5071
3.96 2.6402 2.5032 2.4849
3.98 2.5951 2.5259 2.4692
4.00 2.5574 2.5504 2.4621
4.02 2.5285 2.5751 2.4645
4.04 2.5093 2.5979 2.4758
4.06 2.4997 2.6165 2.4948
4.08 2.4986 2.6288 2.5197
4.10 2.5048 2.6336 2.5487
4.12 2.5166 2.6314 2.5802
4.14 2.5322 2.6239 2.6123
4.16 2.5498 2.6142 2.6429
4.18 2.5675 2.6053 2.6694
4.20 2.5834 2.6000 2.6889
4.22 2.5955 2.5994 2.6988
4.24 2.6021 2.6036 2.6971
4.26 2.6022 2.6113 2.6836
4.28 2.5955 2.6208 2.6596
4.30 2.5826 2.6300 2.6287
4.32 2.5645 2.6371 2.5955
4.34 2.5428 2.6407 2.5649
4.36 2.5188 2.6396 2.5408
4.38 2.4934 2.6329 2.5254
4.40 2.4677 2.6203 2.5187
4.42 2.4426 2.6022 2.5188
4.44 2.4194 2.5805 2.5232
4.46 2.3989 2.5577 2.5292
4.48 2.3823 2.5371 2.5351
4.50 2.3697 2.5214 2.5401
4.52 2.3611 2.5125 2.5445
4.54 2.3557 2.5106 2.5487
4.56 2.3524 2.5148 2.5530
4.58 2.3498 2.5236 2.5574
4.60 2.3468 2.5358 2.5609
4.62 2.3427 2.5505 2.5625
4.64 2.3374 2.5675 2.5615
4.66 2.3316 2.5867 2.5579
4.68 2.3271 2.6073 2.5522
4.70 2.3261 2.6281 2.5457
4.72 2.3311 2.6474 2.5397
4.74 2.3442 2.6634 2.5359
4.76 2.3662 2.6748 2.5356
4.78 2.3966 2.6812 2.5408
4.80 2.4335 2.6833 2.5531
4.82 2.4740 2.6825 2.5739
4.84 2.5147 2.6810 2.6036
4.86 2.5526 2.6811 2.6415
4.88 2.5853 2.6850 2.6854
4.90 2.6111 2.6940 2.7322
4.92 2.6295 2.7088 2.7784
4.94 2.6414 2.7291 2.8203
4.96 2.6483 2.7541 2.8552
4.98 2.6532 2.7828 2.8814
5.00 2.6593 2.8145 2.8985
5.02 2.6700 2.8487 2.9075
5.04 2.6878 2.8852 2.9108
5.06 2.7140 2.9234 2.9115
5.08 2.7478 2.9624 2.9122
5.10 2.7867 3.0007 2.9153
5.12 2.8273 3.0365 2.9218
5.14 2.8656 3.0682 2.9322
5.16 2.8981 3.0947 2.9462
5.18 2.9231 3.1161 2.9640
5.20 2.9403 3.1329 2.9854
5.22 2.9517 3.1464 3.0105
5.24 2.9602 3.1580 3.0388
5.26 2.9694 3.1691 3.0695
5.28 2.9820 3.1810 3.1014
5.30 2.9999 3.1947 3.1336
5.32 3.0238 3.2111 3.1654
5.34 3.0534 3.2304 3.1967
5.36 3.0886 3.2522 3.2279
5.38 3.1288 3.2753 3.2594
5.40 3.1732 3.2976 3.2917
5.42 3.2205 3.3176 3.3249
5.44 3.2686 3.3342 3.3586
5.46 3.3146 3.3475 3.3924
5.48 3.3564 3.3591 3.4255
5.50 3.3928 3.3707 3.4575
5.52 3.4242 3.3842 3.4880
5.54 3.4526 3.4008 3.5169
5.56 3.4803 3.4213 3.5438
5.58 3.5095 3.4456 3.5684
```

Each is summed from zero, a row standing for 0.01 eV on either side, and the table gives the photon energy by which the area reaches each value. Areas are used since the mesh leaves spikes in the curve itself.

| Area under ε₂ from zero (eV) | Reached at rest by (eV) | At 300 K, pattern 1 (eV) | At 300 K, pattern 2 (eV) | Shift (meV) |
| --- | --- | --- | --- | --- |
| 0.01 | 1.755 | 1.677 | 1.605 | −114 ± 36 |
| 0.03 | 1.864 | 1.770 | 1.735 | −112 ± 17 |
| 0.1 | 2.018 | 1.945 | 1.877 | −107 ± 34 |
| 0.3 | 2.258 | 2.164 | 2.124 | −114 ± 20 |
| 1 | 2.677 | 2.624 | 2.610 | −60 ± 7 |
| 3 | 3.577 | 3.471 | 3.494 | −94 ± 12 |

The area in each window, in eV, shows how the motion changes the absorption there.

| Window (eV) | At rest | At 300 K |
| --- | --- | --- |
| 1.0 to 1.5 | 0.0000 | 0.0019 ± 0.0016 |
| 1.5 to 2.0 | 0.0900 | 0.1616 ± 0.0251 |
| 2.0 to 2.5 | 0.6259 | 0.6365 ± 0.0116 |
| 2.5 to 3.0 | 0.8637 | 0.9655 ± 0.0536 |
| 3.0 to 3.5 | 1.2268 | 1.2816 ± 0.0065 |
| 3.5 to 4.0 | 1.4288 | 1.2937 ± 0.0100 |
| 4.0 to 4.5 | 1.2592 | 1.2959 ± 0.0076 |
| 4.5 to 5.0 | 1.2225 | 1.3149 ± 0.0041 |
| 5.0 to 5.5 | 1.4916 | 1.5612 ± 0.0115 |

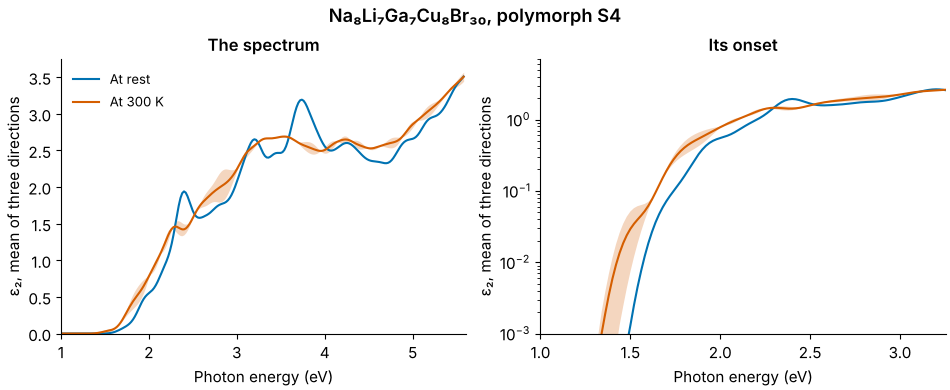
The imaginary part of the permittivity in a supercell of 60 atoms, at rest and displaced as at 300 K, on a linear and a logarithmic scale. The shading spans the two pairs of arrangements. Both curves have the same Gaussian smearing of 0.1 eV.

### Limits

The mesh's least gap at rest is 1.61 eV, against 1.60 eV at the wave vectors where the gap's shift is followed. A mesh this coarse can leave false peaks in either curve, and no finer one was tried.

The smallest areas can follow the smearing's tail and each arrangement's outermost levels, whose least gaps on the mesh are 1.69, 1.56, 1.59 and 1.46 eV. Those depend on the supercell's size, so these shifts aren't the gap's.

Electrons and holes don't interact, the gap is that of r²SCAN+rVV10, and spin–orbit coupling, thermal expansion and polar waves longer than the supercell are left out.

The bars are half the difference between two pairs of arrangements, and at least one in the last digit. They cover sampling alone, and two pairs can agree by chance.

The displacements are those of PET-MAD's harmonic phonons, and DFT's restoring work on them is 1.29 times the harmonic one.

### Wall time and hardware

VASP, r²SCAN+rVV10, self-consistent density and optical spectrum of a supercell of 60 atoms: a median of 25 min of wall time each (18 to 38 over 5 runs, to the nearest minute), on 60 virtual x86-64 CPUs of shared hosts, with one rank on each or on every other one
